# Charges and bonding: In3Ag3N4O16, polymorph S10

The nominal charges in In3Ag3N4O16 are In +3, Ag +1, N +5 and O -2.

It is one ordered structure, in space group P1.

Bader's analysis divides space at the surfaces across which the electron density has no gradient, so that each nucleus has a basin. The basins were found in the density of all electrons, rebuilt from the projector-augmented waves, with the weights of Yu and Trinkle in critic2. The smooth valence density was then added up in them, since a grid can't resolve the cusps at the nuclei.

The cell has 26 atoms, and these vectors in Å, which fix the axes x, y and z and all fractional coordinates: a₁ = (3.3842, 0.0026, -0.0132); a₂ = (-1.5561, 9.2765, -0.0064); a₃ = (-1.6316, -0.8597, 10.2273). The density is that of r²SCAN+rVV10 in VASP at 600 eV, on a 7×3×3 mesh of k-points, and is tabulated on a grid of 50×144×150 points.

```
       N       E                     dE             d eps       ncg     rms          rms(c)
DAV:   1    -0.269824504588E+03   -0.26982E+03   -0.52834E+00 15816   0.241E+01    0.302E+00
DAV:   2    -0.269784287091E+03    0.40217E-01   -0.50173E-01 16160   0.894E+00    0.261E+00
DAV:   3    -0.269791300005E+03   -0.70129E-02   -0.11752E-01 16504   0.353E+00    0.197E+00
DAV:   4    -0.269797734892E+03   -0.64349E-02   -0.42104E-02 16256   0.331E+00    0.475E-01
DAV:   5    -0.269792124332E+03    0.56106E-02   -0.13829E-02 16376   0.172E+00    0.354E-01
DAV:   6    -0.269792450947E+03   -0.32661E-03   -0.64911E-03 16456   0.794E-01    0.734E-02
DAV:   7    -0.269792474500E+03   -0.23553E-04   -0.77011E-04 16352   0.349E-01    0.437E-02
DAV:   8    -0.269792468286E+03    0.62138E-05   -0.10618E-04 11744   0.140E-01    0.107E-02
DAV:   9    -0.269792468810E+03   -0.52424E-06   -0.32872E-05  8456   0.784E-02
   1 F= -.26979247E+03 E0= -.26979247E+03  d E =-.161877E-71
```

This is critic2's table, with the atoms in order of atomic number. Volumes are in bohr³, each of 0.14818 Å³. The last column has the valence electrons in each basin, and the columns cp, ncp and mult, which label the sites, aren't used. Nor are Pop and Lap, the sums of the whole density and its Laplacian, which the cusps spoil.

```
* Integrated atomic properties
# Integrable properties 1 to 4
# Id   cp   ncp   Name  Z   mult     Volume            Pop             Lap          electrons
  1    1    1      N    7   --   3.73612107E+01  6.01122756E+00  1.76690308E-01  4.02104489E+00
  2    2    2      N    7   --   3.62259587E+01  6.02641509E+00 -8.43865113E-03  4.03933297E+00
  3    3    3      N    7   --   3.58065265E+01  6.02396902E+00  1.13072906E-02  4.03300337E+00
  4    4    4      N    7   --   3.53942738E+01  6.05665558E+00 -1.00024163E-01  4.02657447E+00
  5    5    5      O    8   --   9.90740633E+01  8.53227461E+00 -6.15908259E-02  6.55325385E+00
  6    6    6      O    8   --   1.00647068E+02  9.28970797E+00  1.68354282E-01  7.22821186E+00
  7    7    7      O    8   --   8.04055203E+01  8.56904248E+00 -8.15789973E-03  6.53654572E+00
  8    8    8      O    8   --   1.04019624E+02  9.21409752E+00  6.70392283E-01  7.23189385E+00
  9    9    9      O    8   --   8.56212799E+01  8.56955796E+00 -5.76657997E-02  6.56413528E+00
  10   10   10     O    8   --   8.84822166E+01  8.52232767E+00  1.54917318E-01  6.57419111E+00
  11   11   11     O    8   --   7.75782374E+01  8.61332695E+00  3.95452316E-02  6.62449150E+00
  12   12   12     O    8   --   8.45194991E+01  8.53979812E+00  2.69245246E-01  6.57145515E+00
  13   13   13     O    8   --   9.71237694E+01  8.56066767E+00 -2.88200167E-02  6.57558704E+00
  14   14   14     O    8   --   8.05448179E+01  8.54675489E+00 -8.04267356E-02  6.56410565E+00
  15   15   15     O    8   --   8.78496160E+01  9.20154181E+00  9.08381864E-02  7.21878152E+00
  16   16   16     O    8   --   8.00781753E+01  8.57240923E+00 -2.61985491E-03  6.58705250E+00
  17   17   17     O    8   --   7.87741941E+01  8.68743820E+00 -7.27307092E-02  6.66669805E+00
  18   18   18     O    8   --   8.36416144E+01  9.20873762E+00  1.12636799E-01  7.20780791E+00
  19   19   19     O    8   --   7.89192101E+01  8.63320112E+00 -3.72311068E-02  6.63968549E+00
  20   20   20     O    8   --   8.51256993E+01  8.65873422E+00 -3.72052474E-01  6.63726777E+00
  21   21   21     Ag   47  --   1.22115277E+02  4.44908361E+01 -6.13747973E-02  1.82490690E+01
  22   22   22     Ag   47  --   1.20381981E+02  4.45510947E+01 -3.62084949E-02  1.82512092E+01
  23   23   23     Ag   47  --   1.27459383E+02  4.45747223E+01 -2.86523682E-01  1.82147689E+01
  24   24   24     In   49  --   8.67072536E+01  4.52532888E+01 -2.30582856E-01  1.10878141E+01
  25   25   25     In   49  --   8.68247943E+01  4.52756711E+01 -1.78980923E-01  1.10912844E+01
  26   26   26     In   49  --   8.46818543E+01  4.56917525E+01 -7.04979556E-02  1.10047352E+01
------------------------------------------------------------------------------------------------
  Sum                            2.16536312E+03  4.33875251E+02  3.40644180E-13  2.12000001E+02
```

critic2 took 4.9 s, reading the grids included, with 16 threads (AMD EPYC).

The basins hold 212.000 of the cell's 212 valence electrons, and fill 320.87 of its 320.87 Å³. An atom's charge is the valence count that the calculation gives it, less the electrons N in its basin. Its radius is that of a sphere of the basin's volume.

| Site | Atoms | Fractional position | Valence | N | Charge (e) | Volume (Å³) | Radius (Å) |
| --- | --- | --- | --- | --- | --- | --- | --- |
| In1 | 1 | 0.549 0.738 0.571 | 13 | 11.088 | +1.912 | 12.85 | 1.45 |
| In2 | 1 | 0.946 0.453 0.643 | 13 | 11.091 | +1.909 | 12.87 | 1.45 |
| In3 | 1 | 0.247 0.096 0.619 | 13 | 11.005 | +1.995 | 12.55 | 1.44 |
| Ag1 | 1 | 0.811 0.541 0.277 | 19 | 18.249 | +0.751 | 18.10 | 1.63 |
| Ag2 | 1 | 0.543 0.643 0.929 | 19 | 18.251 | +0.749 | 17.84 | 1.62 |
| Ag3 | 1 | 0.023 0.079 0.111 | 19 | 18.215 | +0.785 | 18.89 | 1.65 |
| N1 | 1 | 0.550 0.829 0.241 | 5 | 4.021 | +0.979 | 5.54 | 1.10 |
| N2 | 1 | 0.993 0.389 0.011 | 5 | 4.039 | +0.961 | 5.37 | 1.09 |
| N3 | 1 | 0.171 0.918 0.854 | 5 | 4.033 | +0.967 | 5.31 | 1.08 |
| N4 | 1 | 0.317 0.273 0.380 | 5 | 4.027 | +0.973 | 5.24 | 1.08 |
| O1 | 1 | 0.109 0.364 0.907 | 6 | 6.553 | -0.553 | 14.68 | 1.52 |
| O2 | 1 | 0.822 0.237 0.645 | 6 | 7.228 | -1.228 | 14.91 | 1.53 |
| O3 | 1 | 0.458 0.291 0.278 | 6 | 6.537 | -0.537 | 11.91 | 1.42 |
| O4 | 1 | 0.668 0.956 0.587 | 6 | 7.232 | -1.232 | 15.41 | 1.54 |
| O5 | 1 | 0.535 0.960 0.241 | 6 | 6.564 | -0.564 | 12.69 | 1.45 |
| O6 | 1 | 0.170 0.148 0.404 | 6 | 6.574 | -0.574 | 13.11 | 1.46 |
| O7 | 1 | 0.057 0.520 0.063 | 6 | 6.625 | -0.625 | 11.50 | 1.40 |
| O8 | 1 | 0.811 0.293 0.069 | 6 | 6.572 | -0.572 | 12.52 | 1.44 |
| O9 | 1 | 0.295 0.048 0.837 | 6 | 6.576 | -0.576 | 14.39 | 1.51 |
| O10 | 1 | 0.036 0.888 0.957 | 6 | 6.564 | -0.564 | 11.94 | 1.42 |
| O11 | 1 | 0.532 0.565 0.714 | 6 | 7.219 | -1.219 | 13.02 | 1.46 |
| O12 | 1 | 0.698 0.766 0.155 | 6 | 6.587 | -0.587 | 11.87 | 1.41 |
| O13 | 1 | 0.320 0.382 0.458 | 6 | 6.667 | -0.667 | 11.67 | 1.41 |
| O14 | 1 | 0.967 0.625 0.509 | 6 | 7.208 | -1.208 | 12.39 | 1.44 |
| O15 | 1 | 0.182 0.817 0.772 | 6 | 6.640 | -0.640 | 11.69 | 1.41 |
| O16 | 1 | 0.415 0.756 0.328 | 6 | 6.637 | -0.637 | 12.61 | 1.44 |

For an error bar the charges were found again in r²SCAN with lighter settings: 500 eV, a 4×2×1 mesh, a grid of 40×120×128 points and no rVV10.

```
* Integrated atomic properties
# Integrable properties 1 to 4
# Id   cp   ncp   Name  Z   mult     Volume            Pop             Lap          electrons
  1    1    1      N    7   --   3.72092354E+01  6.01185618E+00  1.45518585E-01  4.00792076E+00
  2    2    2      N    7   --   3.60975306E+01  5.97888374E+00 -6.58899521E-02  4.02154527E+00
  3    3    3      N    7   --   3.57737668E+01  6.01414472E+00  6.20687688E-02  4.02051368E+00
  4    4    4      N    7   --   3.53827693E+01  5.98920162E+00 -3.72399997E-02  4.01743152E+00
  5    5    5      O    8   --   9.94275434E+01  8.52443306E+00  2.43062412E-01  6.56132029E+00
  6    6    6      O    8   --   1.00538716E+02  9.17939265E+00 -5.99195706E-01  7.22938501E+00
  7    7    7      O    8   --   8.04392265E+01  8.48359711E+00  1.31951412E-01  6.54220729E+00
  8    8    8      O    8   --   1.03927458E+02  9.23596075E+00 -5.45055773E-02  7.23252294E+00
  9    9    9      O    8   --   8.55919162E+01  8.52548076E+00 -1.28126113E-01  6.56967711E+00
  10   10   10     O    8   --   8.86256822E+01  8.62369601E+00 -2.06703164E-01  6.57684284E+00
  11   11   11     O    8   --   7.75699946E+01  8.61398760E+00 -2.75279983E-01  6.62744920E+00
  12   12   12     O    8   --   8.46364206E+01  8.53734243E+00  2.07811684E-01  6.58146136E+00
  13   13   13     O    8   --   9.74429171E+01  8.60329437E+00 -1.18542868E+00  6.58124320E+00
  14   14   14     O    8   --   8.06145013E+01  8.46170643E+00  2.75579586E-02  6.56976243E+00
  15   15   15     O    8   --   8.78555136E+01  9.15732466E+00  9.45267943E-02  7.22121127E+00
  16   16   16     O    8   --   8.01515713E+01  8.88100788E+00  2.23163435E-01  6.59072120E+00
  17   17   17     O    8   --   7.87571021E+01  8.65061439E+00 -4.91987248E-02  6.66733660E+00
  18   18   18     O    8   --   8.35641229E+01  9.24668118E+00 -7.63945494E-02  7.20862839E+00
  19   19   19     O    8   --   7.89023462E+01  8.66493828E+00 -1.32467144E-01  6.64234201E+00
  20   20   20     O    8   --   8.52223596E+01  8.62999525E+00  8.50099534E-01  6.64066176E+00
  21   21   21     Ag   47  --   1.22067677E+02  4.39548126E+01 -2.41167822E-02  1.82473117E+01
  22   22   22     Ag   47  --   1.20382796E+02  4.58623306E+01  4.21349227E-01  1.82508611E+01
  23   23   23     Ag   47  --   1.27163952E+02  4.46580176E+01  3.57233945E-02  1.82110630E+01
  24   24   24     In   49  --   8.68030226E+01  4.61138948E+01 -1.39063634E+00  1.10885829E+01
  25   25   25     In   49  --   8.67615371E+01  4.53082263E+01  3.91381269E-01  1.10905024E+01
  26   26   26     In   49  --   8.44534387E+01  4.53988560E+01  1.39096824E+00  1.10014928E+01
------------------------------------------------------------------------------------------------
  Sum                            2.16536312E+03  4.35309677E+02  4.09228207E-13  2.11999998E+02
```

critic2 took 2.4 s, reading the grids included, with 16 threads (AMD EPYC).

Then they were found with those settings in the hybrid HSE06.

```
       N       E                     dE             d eps       ncg     rms          rms(c)
DAV:   1    -0.174772328011E+03   -0.17477E+03   -0.22975E+00  2688   0.160E+01    0.131E+00
DAV:   2    -0.174815151744E+03   -0.42824E-01   -0.29089E-01  2792   0.461E+00    0.960E-01
DAV:   3    -0.174812068939E+03    0.30828E-02   -0.44911E-02  2832   0.226E+00    0.657E-01
DAV:   4    -0.174811072350E+03    0.99659E-03   -0.11160E-02  2448   0.135E+00    0.457E-01
DAV:   5    -0.174810648324E+03    0.42403E-03   -0.21512E-03  1424   0.673E-01    0.334E-01
DAV:   6    -0.174810349600E+03    0.29872E-03   -0.65624E-04  1032   0.551E-01    0.249E-01
DAV:   7    -0.174810194310E+03    0.15529E-03   -0.48100E-04   960   0.471E-01    0.187E-01
DAV:   8    -0.174810128459E+03    0.65851E-04   -0.45931E-04   912   0.479E-01    0.140E-01
DAV:   9    -0.174810111899E+03    0.16560E-04   -0.42656E-04   912   0.438E-01    0.106E-01
DAV:  10    -0.174810118562E+03   -0.66630E-05   -0.38865E-04   912   0.449E-01    0.793E-02
DAV:  11    -0.174810138706E+03   -0.20144E-04   -0.36816E-04   904   0.395E-01    0.616E-02
DAV:  12    -0.174810159789E+03   -0.21084E-04   -0.30026E-04   888   0.400E-01    0.464E-02
DAV:  13    -0.174810181709E+03   -0.21920E-04   -0.26493E-04   864   0.342E-01    0.375E-02
DAV:  14    -0.174810201857E+03   -0.20148E-04   -0.23020E-04   864   0.352E-01
   1 F= -.17481020E+03 E0= -.17481020E+03  d E =-.208941E-81
```

```
* Integrated atomic properties
# Integrable properties 1 to 4
# Id   cp   ncp   Name  Z   mult     Volume            Pop             Lap          electrons
  1    1    1      N    7   --   3.69128217E+01  5.99811286E+00  1.64539430E-01  3.99496176E+00
  2    2    2      N    7   --   3.58128160E+01  5.96495571E+00 -6.07956242E-02  4.00840714E+00
  3    3    3      N    7   --   3.54993990E+01  6.00074452E+00  5.27027341E-02  4.00787423E+00
  4    4    4      N    7   --   3.51111202E+01  5.97586218E+00 -3.28976491E-02  4.00484800E+00
  5    5    5      O    8   --   9.98759759E+01  8.52956352E+00  2.13461908E-01  6.56619916E+00
  6    6    6      O    8   --   1.00772881E+02  9.19102816E+00 -5.90677883E-01  7.24072938E+00
  7    7    7      O    8   --   8.07798624E+01  8.49009287E+00  1.12324612E-01  6.54834219E+00
  8    8    8      O    8   --   1.04189781E+02  9.24755510E+00 -6.14394093E-02  7.24387588E+00
  9    9    9      O    8   --   8.58573511E+01  8.53131241E+00 -1.40318731E-01  6.57506619E+00
  10   10   10     O    8   --   8.89191543E+01  8.62937089E+00 -2.15649292E-01  6.58245972E+00
  11   11   11     O    8   --   7.80036468E+01  8.62371294E+00 -2.81104849E-01  6.63670784E+00
  12   12   12     O    8   --   8.49203020E+01  8.54418179E+00  1.98661282E-01  6.58787829E+00
  13   13   13     O    8   --   9.79425581E+01  8.60894459E+00 -1.29707296E+00  6.58692785E+00
  14   14   14     O    8   --   8.09764936E+01  8.46751373E+00  1.65938526E-01  6.57526647E+00
  15   15   15     O    8   --   8.82976271E+01  9.17218379E+00  1.37065381E-01  7.23528845E+00
  16   16   16     O    8   --   8.03985667E+01  8.88547771E+00  1.84223139E-01  6.59490059E+00
  17   17   17     O    8   --   7.91082497E+01  8.65778822E+00 -7.07637377E-02  6.67444621E+00
  18   18   18     O    8   --   8.39124451E+01  9.26103374E+00 -6.60521857E-02  7.22220336E+00
  19   19   19     O    8   --   7.92369866E+01  8.67120189E+00 -1.46419226E-01  6.64855545E+00
  20   20   20     O    8   --   8.55628381E+01  8.63669123E+00  8.53318580E-01  6.64700157E+00
  21   21   21     Ag   47  --   1.21269988E+02  4.39443434E+01  2.80747967E-02  1.82369828E+01
  22   22   22     Ag   47  --   1.19669349E+02  4.58564604E+01  2.79563818E-01  1.82448685E+01
  23   23   23     Ag   47  --   1.26301555E+02  4.46532233E+01  1.69340585E-01  1.82061693E+01
  24   24   24     In   49  --   8.61242743E+01  4.60954345E+01 -1.38204493E+00  1.10708139E+01
  25   25   25     In   49  --   8.60822291E+01  4.52899408E+01  4.13494153E-01  1.10728576E+01
  26   26   26     In   49  --   8.38248455E+01  4.53830727E+01  1.37252754E+00  1.09863663E+01
------------------------------------------------------------------------------------------------
  Sum                            2.16536312E+03  4.35309803E+02  8.71525074E-13  2.11999998E+02
```

The error bar is the root of the sum of the squares of the two changes in each element's mean. It covers the settings and the choice between these two functionals, and not the choice of how to divide space.

| Element | First run (e) | Lighter settings (e) | HSE06 (e) | ± |
| --- | --- | --- | --- | --- |
| In | +1.939 | +1.940 | +1.957 | 0.017 |
| Ag | +0.762 | +0.764 | +0.771 | 0.007 |
| N | +0.970 | +0.983 | +0.996 | 0.018 |
| O | -0.749 | -0.753 | -0.760 | 0.009 |

Hirshfeld's rule divides space otherwise. It shares the density at each point among the atoms in proportion to their free, neutral densities, and usually gives smaller charges. Here it was applied to the smooth valence density of the first run.

```
* Integrated atomic properties
# Integrable properties 1 to 4
# Id   cp   ncp   Name  Z   mult     Volume            Pop             Lap          electrons
  1    1    1      N    7   --   5.67139463E+01  6.72337434E+00  2.12697425E+00  4.73911224E+00
  2    2    2      N    7   --   5.59495340E+01  6.72939766E+00  2.08680772E+00  4.74821361E+00
  3    3    3      N    7   --   5.39769577E+01  6.71811289E+00  2.02694049E+00  4.73288327E+00
  4    4    4      N    7   --   5.32336220E+01  6.75366493E+00  2.04131519E+00  4.72934479E+00
  5    5    5      O    8   --   7.67716121E+01  8.14991368E+00 -1.26108255E+00  6.16863033E+00
  6    6    6      O    8   --   6.09845980E+01  8.46295974E+00 -2.08979344E+00  6.39036049E+00
  7    7    7      O    8   --   6.54554265E+01  8.18800917E+00 -1.24738396E+00  6.15359453E+00
  8    8    8      O    8   --   6.19157156E+01  8.38535686E+00 -2.08716609E+00  6.39220883E+00
  9    9    9      O    8   --   6.88762086E+01  8.18095374E+00 -1.24694702E+00  6.17365198E+00
  10   10   10     O    8   --   6.96224024E+01  8.08869586E+00 -1.39714907E+00  6.13683341E+00
  11   11   11     O    8   --   6.11045773E+01  8.17992957E+00 -1.39762092E+00  6.18974232E+00
  12   12   12     O    8   --   6.80111037E+01  8.15226725E+00 -1.22711081E+00  6.18195602E+00
  13   13   13     O    8   --   7.49981348E+01  8.12836186E+00 -1.40606966E+00  6.13981654E+00
  14   14   14     O    8   --   6.44702929E+01  8.14316892E+00 -1.30257557E+00  6.15871696E+00
  15   15   15     O    8   --   5.55993516E+01  8.35659880E+00 -2.12754120E+00  6.36462948E+00
  16   16   16     O    8   --   6.42522537E+01  8.17215766E+00 -1.29353055E+00  6.18493100E+00
  17   17   17     O    8   --   5.90157299E+01  8.18885385E+00 -1.67671944E+00  6.16528857E+00
  18   18   18     O    8   --   5.42545185E+01  8.37038259E+00 -2.11420191E+00  6.35909689E+00
  19   19   19     O    8   --   5.99090968E+01  8.15670575E+00 -1.61612944E+00  6.16067762E+00
  20   20   20     O    8   --   6.36629732E+01  8.20332826E+00 -1.51089601E+00  6.17939467E+00
  21   21   21     Ag   47  --   1.48012620E+02  4.49563163E+01  1.60863631E+00  1.87136354E+01
  22   22   22     Ag   47  --   1.46676019E+02  4.50180454E+01  1.56202158E+00  1.87171337E+01
  23   23   23     Ag   47  --   1.59626898E+02  4.50575577E+01  1.73272490E+00  1.86971262E+01
  24   24   24     In   49  --   1.49656453E+02  4.66297125E+01  3.83951845E+00  1.24807640E+01
  25   25   25     In   49  --   1.48977876E+02  4.66554286E+01  3.82266007E+00  1.24875976E+01
  26   26   26     In   49  --   1.63635195E+02  4.71259969E+01  4.15431867E+00  1.24546603E+01
------------------------------------------------------------------------------------------------
  Sum                            2.16536312E+03  4.33875251E+02  1.09876552E-11  2.12000001E+02
```

critic2 took 10.2 s, reading the grids included, with 16 threads (AMD EPYC).

| Element | Valence | Mean N | Hirshfeld charge (e) | Bader charge (e) |
| --- | --- | --- | --- | --- |
| In | 13 | 12.474 | +0.526 | +1.939 |
| Ag | 19 | 18.709 | +0.291 | +0.762 |
| N | 5 | 4.737 | +0.263 | +0.970 |
| O | 6 | 6.219 | -0.219 | -0.749 |

The nominal charges are oxidation states that were assumed with the composition, and not calculated, so they need not be this structure's. Against them the mean Bader charges are In +1.94 for +3 (65%), Ag +0.76 for +1 (76%), N +0.97 for +5 (19%) and O -0.75 for -2 (37%).

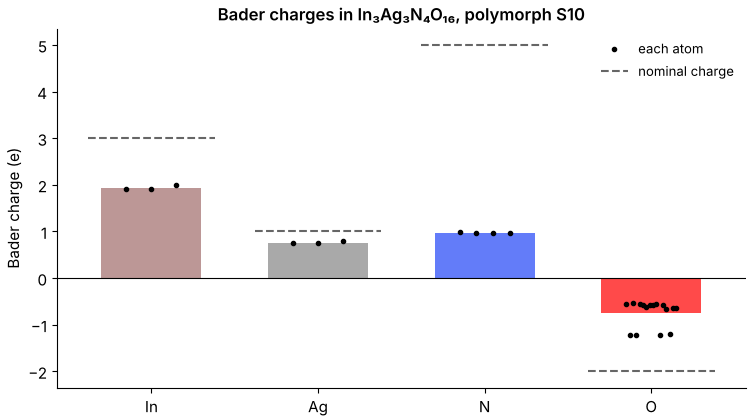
The Bader charge of each atom (dots) and each element's mean (bars), with the assumed nominal charges (dashed).

Neighbours are pairs with no third atom in the sphere that they span, and within 1.2 times either atom's nearest distance, with each distance scaled by the two covalent radii. A contact with under a fifth of the density of the densest one between the same elements is left out, as is one whose line dips twice. Along each pair's straight line the density of all electrons was interpolated, and its least value found. That lies close to the bond critical point of an unbent bond. It is low where closed shells touch, and higher where electrons are shared. Its place divides the distance into two radii.

| Pair | Distance (Å) | In the cell | Least density (e/Å³) | First radius (Å) | Second radius (Å) |
| --- | --- | --- | --- | --- | --- |
| N2–O1 | 1.233 | 1 | 3.428 | 0.58 | 0.65 |
| N4–O3 | 1.242 | 1 | 3.371 | 0.58 | 0.66 |
| N2–O8 | 1.246 | 1 | 3.325 | 0.59 | 0.66 |
| N4–O6 | 1.246 | 1 | 3.325 | 0.59 | 0.66 |
| N1–O5 | 1.248 | 1 | 3.308 | 0.59 | 0.66 |
| N1–O12 | 1.249 | 1 | 3.300 | 0.59 | 0.66 |
| N3–O9 | 1.252 | 1 | 3.278 | 0.59 | 0.66 |
| N3–O10 | 1.252 | 1 | 3.287 | 0.59 | 0.66 |
| N3–O15 | 1.257 | 1 | 3.238 | 0.59 | 0.67 |
| N1–O16 | 1.265 | 1 | 3.175 | 0.59 | 0.67 |
| N4–O13 | 1.269 | 1 | 3.145 | 0.60 | 0.67 |
| N2–O7 | 1.290 | 1 | 3.002 | 0.61 | 0.68 |
| In1–O4 | 2.014 | 1 | 0.735 | 1.05 | 0.97 |
| In2–O2 | 2.014 | 1 | 0.736 | 1.05 | 0.97 |
| In1–O14 | 2.063 | 1 | 0.662 | 1.07 | 0.99 |
| In1–O14 | 2.066 | 1 | 0.657 | 1.07 | 0.99 |
| In2–O11 | 2.082 | 1 | 0.636 | 1.06 | 1.02 |
| In2–O11 | 2.085 | 1 | 0.627 | 1.06 | 1.02 |
| In3–O2 | 2.134 | 1 | 0.554 | 1.09 | 1.05 |
| In3–O4 | 2.141 | 1 | 0.546 | 1.09 | 1.05 |
| In3–O2 | 2.142 | 1 | 0.546 | 1.09 | 1.05 |
| In3–O4 | 2.150 | 1 | 0.537 | 1.10 | 1.05 |
| In2–O14 | 2.190 | 1 | 0.499 | 1.12 | 1.07 |
| In1–O11 | 2.267 | 1 | 0.421 | 1.16 | 1.11 |
| In3–O6 | 2.297 | 1 | 0.359 | 1.17 | 1.13 |
| In3–O9 | 2.325 | 1 | 0.343 | 1.19 | 1.14 |
| Ag3–O8 | 2.286 | 1 | 0.361 | 1.19 | 1.10 |
| Ag2–O11 | 2.302 | 1 | 0.367 | 1.20 | 1.10 |
| Ag3–O10 | 2.356 | 1 | 0.317 | 1.23 | 1.13 |
| Ag1–O14 | 2.436 | 1 | 0.272 | 1.27 | 1.17 |
| Ag1–O3 | 2.459 | 1 | 0.256 | 1.28 | 1.18 |
| Ag3–O5 | 2.462 | 1 | 0.259 | 1.28 | 1.18 |
| Ag3–O5 | 2.477 | 1 | 0.231 | 1.31 | 1.16 |
| Ag2–O12 | 2.499 | 1 | 0.207 | 1.32 | 1.17 |
| Ag1–O7 | 2.502 | 1 | 0.234 | 1.30 | 1.20 |
| Ag2–O7 | 2.508 | 1 | 0.235 | 1.30 | 1.20 |
| Ag2–O7 | 2.526 | 1 | 0.223 | 1.34 | 1.19 |
| Ag1–O12 | 2.581 | 1 | 0.200 | 1.34 | 1.24 |
| Ag2–O10 | 2.584 | 1 | 0.194 | 1.34 | 1.24 |
| Ag1–O16 | 2.594 | 1 | 0.183 | 1.37 | 1.22 |
| Ag3–O3 | 2.638 | 1 | 0.172 | 1.37 | 1.27 |
| Ag2–O15 | 2.672 | 1 | 0.164 | 1.42 | 1.26 |
| Ag1–O16 | 2.680 | 1 | 0.164 | 1.39 | 1.29 |
| Ag1–Ag1 | 3.384 | 1 | 0.067 | 1.69 | 1.69 |
| Ag2–Ag2 | 3.384 | 1 | 0.069 | 1.69 | 1.69 |
| Ag3–Ag3 | 3.384 | 1 | 0.067 | 1.69 | 1.69 |

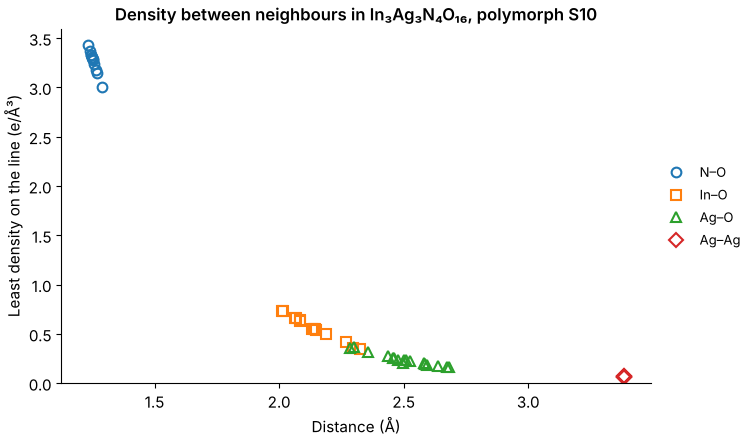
The least electron density on the straight line between each pair of neighbours, against their distance.

This is the density in e/Å³ along the densest contact of each pair of elements, against the share of the way from the first atom to the second.

| Share | N–O, 1.23 Å | In–O, 2.01 Å | Ag–O, 2.30 Å | Ag–Ag, 3.38 Å |
| --- | --- | --- | --- | --- |
| 0.15 | 15 | 32.1 | 21.2 | 10.7 |
| 0.20 | 6.32 | 20.6 | 13.6 | 3.97 |
| 0.25 | 4.45 | 12.1 | 7.45 | 1.41 |
| 0.30 | 3.96 | 6.13 | 3.6 | 0.549 |
| 0.35 | 3.7 | 2.98 | 1.72 | 0.244 |
| 0.40 | 3.53 | 1.54 | 0.874 | 0.128 |
| 0.45 | 3.44 | 0.943 | 0.507 | 0.0815 |
| 0.50 | 3.45 | 0.748 | 0.378 | 0.0694 |
| 0.55 | 3.57 | 0.771 | 0.386 | 0.0814 |
| 0.60 | 3.81 | 0.961 | 0.505 | 0.127 |
| 0.65 | 4.17 | 1.34 | 0.769 | 0.243 |
| 0.70 | 4.66 | 1.97 | 1.27 | 0.548 |
| 0.75 | 5.28 | 2.95 | 2.15 | 1.41 |
| 0.80 | 6.7 | 4.34 | 3.6 | 3.97 |
| 0.85 | 14.1 | 6.1 | 5.67 | 10.7 |

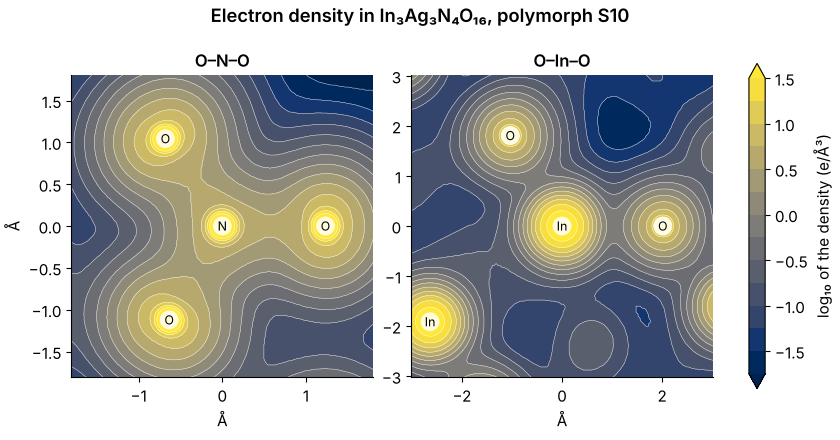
The density of all electrons in planes through O–N–O and O–In–O, with contours a quarter of a decade apart. Atoms within 0.35 Å of a plane are labelled.

The electron localisation function, ELF, is near 1 where electrons pair, 0.5 in a uniform gas, and near 0 between closed shells. It was found from the smooth valence orbitals on a grid of 20×56×64 points, so it is only qualitative near a nucleus, and means nothing inside the cores. These are its values along the same lines.

| Share | N–O | In–O | Ag–O | Ag–Ag |
| --- | --- | --- | --- | --- |
| 0.25 | 0.59 | 0.03 | 0.62 | 0.44 |
| 0.30 | 0.72 | 0.09 | 0.55 | 0.30 |
| 0.35 | 0.81 | 0.15 | 0.41 | 0.19 |
| 0.40 | 0.85 | 0.18 | 0.25 | 0.11 |
| 0.45 | 0.86 | 0.18 | 0.13 | 0.06 |
| 0.50 | 0.84 | 0.20 | 0.08 | 0.04 |
| 0.55 | 0.81 | 0.35 | 0.17 | 0.06 |
| 0.60 | 0.74 | 0.60 | 0.42 | 0.10 |
| 0.65 | 0.65 | 0.76 | 0.69 | 0.18 |
| 0.70 | 0.55 | 0.82 | 0.84 | 0.29 |
| 0.75 | 0.43 | 0.80 | 0.86 | 0.44 |

| Pair | Mean ELF where the density is least |
| --- | --- |
| N–O | 0.86 |
| In–O | 0.19 |
| Ag–O | 0.07 |
| Ag–Ag | 0.04 |

Its maxima above 0.6 that lie over 0.45 Å from every nucleus mark bonding pairs, lone pairs, or the closed outer shell of an anion or a cation. One this close to a heavy atom can lie inside its core. In a void with almost no density the function is unreliable. Those over 0.5 Å beyond the nearest atom's covalent radius aren't listed. This is the highest beside each site.

| Nearest site | ELF | Fractional position | Distance (Å) | Next nearest | Its distance (Å) |
| --- | --- | --- | --- | --- | --- |
| O6 | 0.93 | 0.200 0.107 0.359 | 0.62 | N4 | 1.53 |
| O1 | 0.92 | 0.050 0.304 0.891 | 0.57 | N2 | 1.50 |
| O5 | 0.92 | 0.450 0.982 0.281 | 0.59 | N1 | 1.59 |
| O9 | 0.92 | 0.250 0.089 0.875 | 0.59 | N3 | 1.58 |
| O8 | 0.92 | 0.800 0.321 0.125 | 0.64 | N2 | 1.56 |
| O3 | 0.92 | 0.450 0.232 0.250 | 0.60 | N4 | 1.54 |
| O10 | 0.92 | 0.000 0.821 0.953 | 0.61 | N3 | 1.53 |
| O15 | 0.92 | 0.100 0.768 0.797 | 0.59 | N3 | 1.47 |
| O13 | 0.92 | 0.400 0.429 0.438 | 0.55 | N4 | 1.52 |
| O16 | 0.92 | 0.350 0.804 0.359 | 0.63 | N1 | 1.51 |
| O12 | 0.92 | 0.750 0.821 0.125 | 0.63 | N1 | 1.47 |
| O7 | 0.91 | 0.150 0.554 0.031 | 0.57 | N2 | 1.54 |
| O2 | 0.88 | 0.850 0.232 0.703 | 0.60 | In2 | 2.19 |
| O4 | 0.88 | 0.650 0.964 0.531 | 0.58 | In1 | 2.18 |
| O14 | 0.87 | 0.950 0.607 0.453 | 0.58 | Ag1 | 1.86 |
| O11 | 0.86 | 0.600 0.589 0.766 | 0.57 | Ag2 | 1.79 |
| N4 | 0.86 | 0.250 0.214 0.391 | 0.58 | O6 | 0.67 |
| N2 | 0.86 | 0.000 0.446 0.031 | 0.57 | O7 | 0.73 |
| N3 | 0.85 | 0.150 0.875 0.812 | 0.57 | O15 | 0.71 |
| N1 | 0.85 | 0.500 0.804 0.281 | 0.53 | O16 | 0.74 |
| Ag3 | 0.63 | 0.000 0.036 0.078 | 0.51 | O10 | 1.86 |
| Ag2 | 0.63 | 0.550 0.607 0.891 | 0.51 | O11 | 1.84 |
| Ag1 | 0.63 | 0.850 0.518 0.234 | 0.53 | O7 | 2.01 |

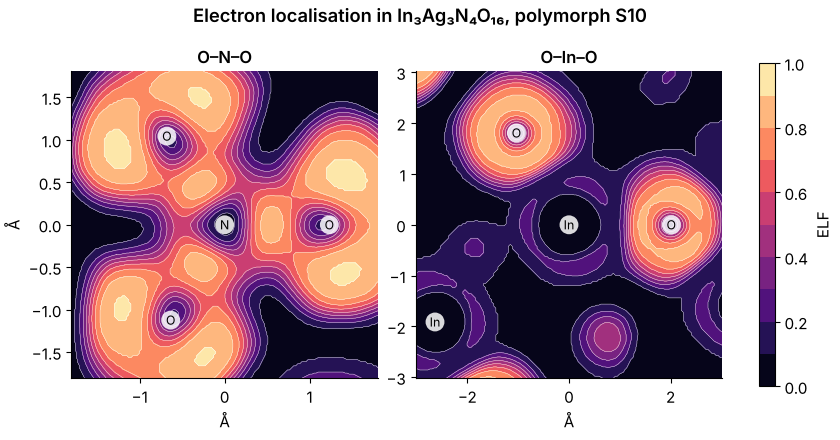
The electron localisation function of the valence electrons in planes through O–N–O and O–In–O. Atoms within 0.35 Å of a plane are labelled, and values inside their cores mean nothing. Any specks or ragged edges where the density is low are numerical noise.

VASP averages an electron's electrostatic energy in the smooth density over a small sphere round each nucleus. Between atoms of one element, a lower energy tends to bind the core electrons more tightly. It isn't a core level, which also feels exchange and correlation, and the true shape of the atom's own shells inside its sphere. So calculated core levels can split by more or less. These are VASP's values in eV, with the atoms in order of atomic number.

```
 average (electrostatic) potential at core
       1-129.1872       2-129.1742       3-129.8739       4-129.7716       5-121.4684
       6-119.6059       7-122.1112       8-119.6578       9-121.5723      10-122.1065
      11-121.6055      12-121.5719      13-122.2493      14-122.2552      15-120.0012
      16-121.4934      17-122.0558      18-119.9746      19-122.1506      20-121.5132
      21 -93.7296      22 -93.8305      23 -93.9678      24 -79.5438      25 -79.5088
      26 -79.4037
```

| Site | Energy at the core (eV) | Below the element's mean (eV) | Madelung potential of the Bader charges (V) | Of the nominal charges (V) |
| --- | --- | --- | --- | --- |
| In1 | -79.544 | +0.06 | -18.11 | -32.00 |
| In2 | -79.509 | +0.02 | -17.92 | -31.74 |
| In3 | -79.404 | -0.08 | -19.04 | -30.96 |
| Ag1 | -93.730 | -0.11 | -7.91 | -12.54 |
| Ag2 | -93.831 | -0.01 | -7.59 | -12.10 |
| Ag3 | -93.968 | +0.13 | -8.10 | -13.03 |
| N1 | -129.187 | -0.31 | -17.09 | -66.77 |
| N2 | -129.174 | -0.33 | -16.17 | -65.54 |
| N3 | -129.874 | +0.37 | -15.12 | -62.90 |
| N4 | -129.772 | +0.27 | -15.72 | -64.31 |
| O1 | -121.468 | +0.13 | +7.07 | +35.06 |
| O2 | -119.606 | -1.73 | +15.66 | +23.05 |
| O3 | -122.111 | +0.77 | +7.06 | +35.44 |
| O4 | -119.658 | -1.68 | +15.68 | +23.56 |
| O5 | -121.572 | +0.24 | +6.70 | +33.54 |
| O6 | -122.106 | +0.77 | +8.07 | +36.05 |
| O7 | -121.606 | +0.27 | +8.00 | +33.84 |
| O8 | -121.572 | +0.23 | +7.04 | +34.39 |
| O9 | -122.249 | +0.91 | +8.60 | +37.05 |
| O10 | -122.255 | +0.92 | +7.92 | +36.52 |
| O11 | -120.001 | -1.34 | +15.68 | +21.81 |
| O12 | -121.493 | +0.16 | +6.97 | +33.87 |
| O13 | -122.056 | +0.72 | +9.90 | +36.67 |
| O14 | -119.975 | -1.36 | +15.35 | +21.16 |
| O15 | -122.151 | +0.81 | +9.81 | +37.63 |
| O16 | -121.513 | +0.18 | +7.95 | +33.91 |

The Madelung potentials are Ewald sums over point charges at the other nuclei. A higher one binds electrons more tightly, but it leaves out the atom's own charge and the shapes of its neighbours, so it need not follow small shifts. Their energy, E = ½ Σ qV, is -6.15 eV per atom with the Bader charges and -50.89 with the nominal ones.
